# Adsorption of small molecules: RbYbAu3, polymorph S27

The nominal charges in RbYbAu3 are Rb +1, Yb +2 and Au -1.

## Set-up

The slabs are cut from polymorph S27, in the unrelaxed cell that DFT calculated. Its indices are those of the surface energies.

The adsorption energy is E = E_both − E_slab − E_molecule, which is negative where the molecule binds. It bears on how the crystal takes to air, and on its use as a sensor or a catalyst.

The face is (001), on its best cut. It is the upper side of the (001) slab, whose other side differs and isn't searched. It is in a slab of 160 atoms whose surface cell is 9.40 by 9.40 Å at 120.0°, with one molecule in it. The sites are searched in PET-MAD, an open machine-learned potential trained on r²SCAN, with the D3 dispersion correction added. In each try the molecule is turned at random, lowered at a random place until it touches, and relaxed together with 16 of the slab's atoms. Those over 4 Å under the top are held. Water is also started split, as OH and H. A molecule counts as split if its own bonds have changed. After each try the molecule is taken away and the face relaxed again. If that lies over 0.05 eV under the clean face, the molecule has also set off a change of the face, and E_slab is the changed face's energy. A try doesn't count if it gains over 6 eV, if it only swaps an H with the slab, or if the molecule or a piece of it ends over 4.5 Å from the slab.

## The search

PET-MAD returned −549.4883 eV for the clean slab, and the following for the molecules alone.

| Molecule | Energy (eV) | Bonds (Å) |
| --- | --- | --- |
| H₂O | −15.3019 | O–H 0.96, O–H 0.96 |
| CO₂ | −24.7570 | C–O 1.16, C–O 1.16 |
| CO | −16.0395 | O–C 1.13 |
| NH₃ | −20.7768 | N–H 1.01, N–H 1.01, N–H 1.01 |

### H₂O

The contacts are the shortest distance from each of the molecule's elements to the slab, and name the molecule's atom first. The height is its mean above the face's outermost atom.

| Started | Ended | Energy (eV) | E_slab (eV) | Adsorption energy (eV) | Its bonds (Å) | Closest contacts (Å) | Height (Å) | Face's largest move (Å) | Counts |
| --- | --- | --- | --- | --- | --- | --- | --- | --- | --- |
| split | split | −565.7612 | −549.4883 | −0.971 | O–H 0.96 | H–Au 1.75, O–Rb 2.72 | 1.21 | 0.65 | yes |
| split | split | −565.7601 | −549.4883 | −0.970 | O–H 0.96 | H–Au 1.75, O–Rb 2.72 | 1.20 | 0.65 | yes |
| split | split | −565.4259 | −549.4883 | −0.636 | O–H 0.96 | O–Rb 2.65, H–Rb 2.66 | 1.33 | 0.41 | yes |
| split | split | −565.3538 | −549.4883 | −0.564 | O–H 0.96 | O–Rb 2.57, H–Rb 2.58 | 1.38 | 0.73 | yes |
| split | split | −565.3490 | −549.4883 | −0.559 | O–H 0.96 | O–Rb 2.57, H–Rb 2.58 | 1.40 | 0.61 | yes |
| split | split | −565.3472 | −549.4883 | −0.557 | O–H 0.96 | O–Rb 2.57, H–Rb 2.58 | 1.37 | 0.74 | yes |
| split | split | −565.2775 | −549.4883 | −0.487 | O–H 0.97 | O–Rb 2.70, H–Au 2.78 | 1.24 | 0.44 | yes, though still falling |
| whole | whole | −565.1472 | −549.4883 | −0.357 | O–H 0.96, O–H 0.96 | O–Rb 3.13, H–Rb 3.61 | 2.53 | 0.08 | yes |
| whole | whole | −565.1411 | −549.4883 | −0.351 | O–H 0.96, O–H 0.97 | O–Rb 3.11, H–Rb 3.60 | 2.54 | 0.12 | yes |
| whole | whole | −565.1390 | −549.4883 | −0.349 | O–H 0.96, O–H 0.97 | O–Rb 3.06, H–Rb 3.41 | 2.34 | 0.11 | yes |
| whole | whole | −565.1341 | −549.4883 | −0.344 | O–H 0.96, O–H 0.97 | O–Rb 3.06, H–Rb 3.43 | 2.38 | 0.12 | yes |
| whole | whole | −565.1335 | −549.4883 | −0.343 | O–H 0.96, O–H 0.97 | O–Rb 3.07, H–Rb 3.48 | 2.42 | 0.12 | yes |
| whole | whole | −565.0532 | −549.4883 | −0.263 | O–H 0.96, O–H 0.96 | O–Rb 2.89, H–Rb 3.53 | 3.00 | 0.12 | yes |
| whole | whole | −564.9924 | −549.4883 | −0.202 | O–H 0.96, O–H 0.96 | O–Rb 3.12, H–Rb 3.76 | 3.52 | 0.10 | yes |

### CO₂

| Started | Ended | Energy (eV) | E_slab (eV) | Adsorption energy (eV) | Its bonds (Å) | Closest contacts (Å) | Height (Å) | Face's largest move (Å) | Counts |
| --- | --- | --- | --- | --- | --- | --- | --- | --- | --- |
| whole | whole | −574.9530 | −549.4883 | −0.708 | C–O 1.25, C–O 1.25 | O–Rb 2.73, C–Rb 3.02 | 1.55 | 0.17 | yes |
| whole | whole | −574.9493 | −549.4883 | −0.704 | C–O 1.25, C–O 1.25 | O–Rb 2.74, C–Rb 3.03 | 1.56 | 0.19 | yes |
| whole | whole | −574.4569 | −549.4883 | −0.212 | C–O 1.17, C–O 1.17 | O–Rb 3.30, C–Rb 3.50 | 2.34 | 0.17 | yes |
| whole | whole | −574.4064 | −549.4883 | −0.161 | C–O 1.17, C–O 1.17 | O–Rb 3.59, C–Rb 3.60 | 2.54 | 0.19 | yes, though still falling |
| whole | whole | −574.3161 | −549.4883 | −0.071 | C–O 1.17, C–O 1.17 | O–Rb 3.62, C–Rb 4.33 | 4.10 | 0.06 | yes |
| whole | whole | −574.2776 | −549.4883 | −0.032 | C–O 1.17, C–O 1.17 | C–Rb 4.09, O–Rb 4.14 | 3.87 | 0.04 | yes |
| whole | whole | −574.2420 | −549.4883 | 0.003 | C–O 1.17, C–O 1.17 | O–Rb 3.57, C–Rb 3.71 | 3.65 | 0.06 | yes |

### CO

| Started | Ended | Energy (eV) | E_slab (eV) | Adsorption energy (eV) | Its bonds (Å) | Closest contacts (Å) | Height (Å) | Face's largest move (Å) | Counts |
| --- | --- | --- | --- | --- | --- | --- | --- | --- | --- |
| whole | whole | −565.6920 | −549.4883 | −0.164 | O–C 1.15 | C–Rb 3.23, O–Rb 4.11 | 2.57 | 0.12 | yes |
| whole | whole | −565.6890 | −549.4883 | −0.161 | O–C 1.15 | C–Rb 3.28, O–Rb 3.97 | 2.52 | 0.13 | yes |
| whole | whole | −565.6797 | −549.4883 | −0.152 | O–C 1.15 | C–Rb 3.22, O–Rb 3.72 | 2.40 | 0.08 | yes |
| whole | whole | −565.6736 | −549.4883 | −0.146 | O–C 1.15 | C–Rb 3.20, O–Rb 3.95 | 2.53 | 0.12 | yes |
| whole | whole | −565.6463 | −549.4883 | −0.119 | O–C 1.15 | C–Rb 2.99, O–Rb 3.36 | 2.32 | 0.16 | yes |
| whole | whole | −565.6444 | −549.4883 | −0.117 | O–C 1.15 | C–Rb 2.99, O–Rb 3.61 | 2.50 | 0.12 | yes |
| whole | whole | −565.5785 | −549.4883 | −0.051 | O–C 1.15 | C–Rb 3.04, O–Rb 4.06 | 2.83 | 0.24 | yes, though still falling |

### NH₃

| Started | Ended | Energy (eV) | E_slab (eV) | Adsorption energy (eV) | Its bonds (Å) | Closest contacts (Å) | Height (Å) | Face's largest move (Å) | Counts |
| --- | --- | --- | --- | --- | --- | --- | --- | --- | --- |
| whole | whole | −570.5864 | −549.4883 | −0.321 | N–H 1.01, N–H 1.01, N–H 1.01 | N–Rb 3.25, H–Rb 3.54 | 2.87 | 0.09 | yes |
| whole | whole | −570.5843 | −549.4883 | −0.319 | N–H 1.01, N–H 1.01, N–H 1.01 | N–Rb 3.41, H–Rb 3.43 | 2.90 | 0.15 | yes |
| whole | whole | −570.5824 | −549.4883 | −0.317 | N–H 1.01, N–H 1.01, N–H 1.01 | N–Rb 3.20, H–Rb 3.68 | 3.22 | 0.10 | yes |
| whole | whole | −570.5801 | −549.4883 | −0.315 | N–H 1.01, N–H 1.01, N–H 1.01 | N–Rb 3.24, H–Rb 3.72 | 3.34 | 0.09 | yes |
| whole | whole | −570.5796 | −549.4883 | −0.315 | N–H 1.01, N–H 1.01, N–H 1.01 | N–Rb 3.33, H–Rb 3.83 | 3.63 | 0.12 | yes |
| whole | whole | −570.5777 | −549.4883 | −0.313 | N–H 1.01, N–H 1.01, N–H 1.01 | N–Rb 3.26, H–Rb 3.73 | 3.34 | 0.11 | yes |
| whole | whole | −570.5775 | −549.4883 | −0.312 | N–H 1.01, N–H 1.01, N–H 1.01 | N–Rb 3.27, H–Rb 3.37 | 2.78 | 0.06 | yes |

For the most strongly bound try, H₂O, split, E = −565.7612 − (−549.4883) − (−15.3019) = −0.971 eV. The whole search took 6 minutes on a machine with 60 CPU cores.

## Result

| Molecule | PET-MAD (eV) | Closest contacts (Å) |
| --- | --- | --- |
| H₂O, split | −0.97 | H–Au 1.75, O–Rb 2.72 |
| CO₂ | −0.71 | O–Rb 2.73, C–Rb 3.02 |
| H₂O | −0.36 | O–Rb 3.13, H–Rb 3.61 |
| NH₃ | −0.32 | N–Rb 3.25, H–Rb 3.54 |
| CO | −0.16 | C–Rb 3.23, O–Rb 4.11 |

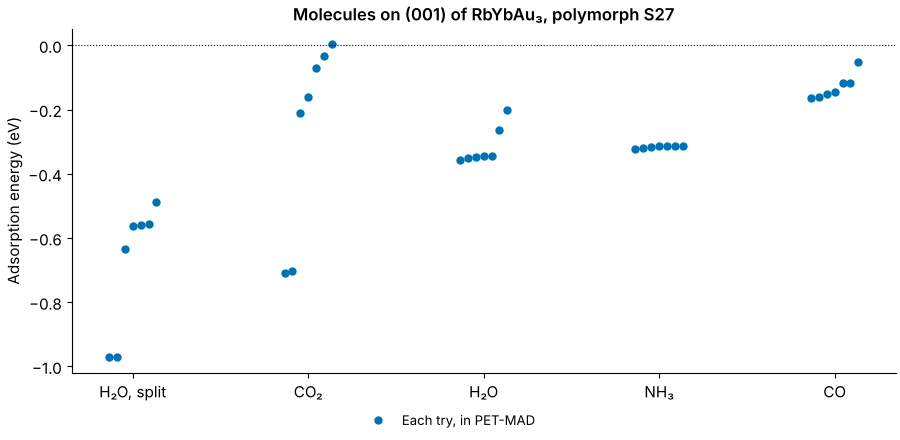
The adsorption energy at the end of each try that counts. Below zero the molecule is bound.

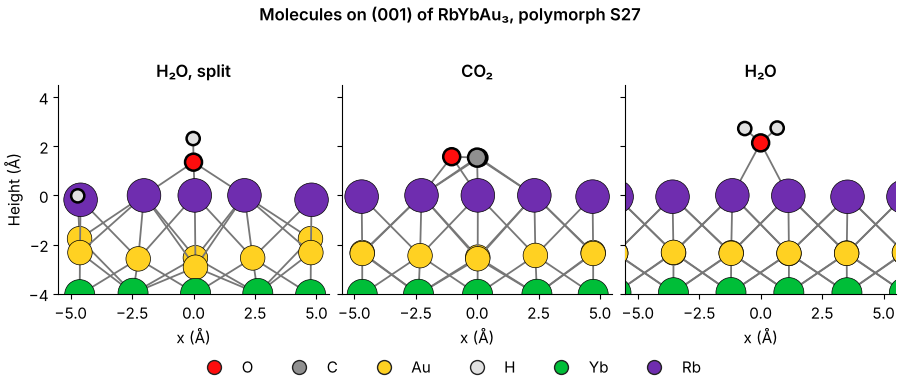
The geometries of the most strongly bound molecules in PET-MAD, seen along y, with a slice of the slab 7.2 Å deep. The molecule's atoms have heavy outlines and are drawn in front, and heights are from the face's outermost atom, which can lie outside the slice.

## Limits

These are static energies at 0 K for one molecule in each cell, with no zero-point energy or entropy. No barrier to splitting was calculated, and a search from random starts can miss the lowest site. Molecules with a spin, such as O₂, were left out, as PET-MAD has none. Spin–orbit coupling is left out, though it is strong in Au. No try has a value in DFT, so these have no error bar.

## Warnings and later runs

These are from the report's output for this calculation, and apply here too.

PET-MAD usually overbinds CO₂. On other faces, DFT bound it more weakly in 95% of 257 checks, by a median of 0.15 eV, or 28%.
